# Local structure and the atoms' vibrations: Mg3Ga2B4O12, polymorph F1

The nominal charges in Mg3Ga2B4O12 are Mg +2, Ga +3, B +3 and O -2.

The phonons here are calculated in the learned interatomic potential that was used for the structure search.

Total scattering and X-ray absorption fine structure see distances between atoms, blurred by vibration. Neighbours tend to move together, so the blur is less than their separate motions would give. For two atoms joined by the unit vector d, the mean square relative displacement is σ² = d·U₁·d + d·U₂·d − 2⟨(d·u₁)(d·u₂)⟩, where U is an atom's own mean square displacement and the last term is summed over all the phonons with their phases.

Polymorph F1's values are those of ordering F1-1 (C2/m, 21 atoms) alone. It stands for 100% of the weight at 300 K, which is its own and that of any other orderings that weren't calculated and are assigned to it. It is periodic, so disorder among the sites isn't included.

## Polymorph F1

The phonons are the learned potential's, from a supercell of 3318 atoms and a mesh of 18×8×6 wave vectors. Distances are those of its static structure, with no thermal expansion.

### Near contacts

Each row is a set of contacts that symmetry makes equal, in the first shell of its two elements. Two elements are listed if their shortest distance is within 1.25 times the larger of their nearest-neighbour distances. A shell ends at the widest gap in their distances that begins within 1.35 times the shortest. σ² is in Å². The last column is the share of the two atoms' separate motion at 300 K that their moving together removes.

| Pair | Length (Å) | In the primitive cell | σ² at 20 K | σ² at 100 K | σ² at 200 K | σ² at 300 K | σ² at 450 K | σ² at 600 K | Correlation |
| --- | --- | --- | --- | --- | --- | --- | --- | --- | --- |
| B–O | 1.334 | 2 | 0.0019 | 0.0019 | 0.0019 | 0.0019 | 0.0020 | 0.0021 | 76% |
| B–O | 1.355 | 2 | 0.0020 | 0.0020 | 0.0020 | 0.0021 | 0.0022 | 0.0023 | 72% |
| B–O | 1.371 | 2 | 0.0021 | 0.0021 | 0.0021 | 0.0021 | 0.0022 | 0.0024 | 75% |
| B–O | 1.386 | 2 | 0.0022 | 0.0022 | 0.0022 | 0.0022 | 0.0024 | 0.0026 | 74% |
| B–O | 1.395 | 2 | 0.0022 | 0.0022 | 0.0023 | 0.0023 | 0.0024 | 0.0026 | 73% |
| B–O | 1.413 | 2 | 0.0024 | 0.0024 | 0.0024 | 0.0025 | 0.0026 | 0.0029 | 74% |
| Mg–O | 2.026 | 2 | 0.0037 | 0.0037 | 0.0041 | 0.0048 | 0.0061 | 0.0077 | 49% |
| Mg–O | 2.036 | 4 | 0.0041 | 0.0042 | 0.0047 | 0.0057 | 0.0076 | 0.0096 | 59% |
| Mg–O | 2.057 | 2 | 0.0039 | 0.0040 | 0.0046 | 0.0055 | 0.0072 | 0.0091 | 46% |
| Mg–O | 2.073 | 4 | 0.0043 | 0.0044 | 0.0051 | 0.0062 | 0.0083 | 0.0105 | 56% |
| Mg–O | 2.169 | 2 | 0.0047 | 0.0049 | 0.0058 | 0.0073 | 0.0099 | 0.0127 | 30% |
| Mg–O | 2.238 | 4 | 0.0060 | 0.0066 | 0.0090 | 0.0120 | 0.0170 | 0.0221 | 19% |
| Ga–O | 1.856 | 4 | 0.0021 | 0.0022 | 0.0023 | 0.0025 | 0.0031 | 0.0038 | 76% |
| Ga–O | 1.884 | 2 | 0.0021 | 0.0022 | 0.0024 | 0.0027 | 0.0034 | 0.0042 | 65% |
| Ga–O | 1.927 | 2 | 0.0023 | 0.0024 | 0.0026 | 0.0030 | 0.0039 | 0.0048 | 62% |
| Ga–O | 1.982 | 2 | 0.0027 | 0.0028 | 0.0033 | 0.0040 | 0.0053 | 0.0067 | 55% |

Where a shell is narrow, a measurement sees its thermal σ² and the static variance of its lengths added together. By kind, and split at any gap of over 0.2 Å, these are:

| Pair | Contacts in the primitive cell | Mean length (Å) | Static variance (Å²) | Thermal σ² at 20 K (Å²) | At 300 K | Range of lengths (Å) | Range of σ² at 300 K |
| --- | --- | --- | --- | --- | --- | --- | --- |
| B–O | 12 | 1.376 | 0.0007 | 0.0021 | 0.0022 | 1.334 to 1.413 | 0.0019 to 0.0025 |
| Mg–O | 18 | 2.105 | 0.0066 | 0.0045 | 0.0073 | 2.026 to 2.238 | 0.0048 to 0.0120 |
| Ga–O | 10 | 1.901 | 0.0023 | 0.0023 | 0.0030 | 1.856 to 1.982 | 0.0025 to 0.0040 |

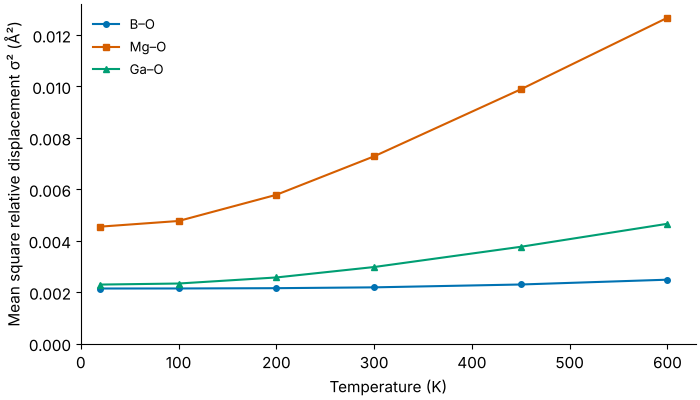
The mean σ² of each kind of near contact in F1. A stiff bond has a small value that rises slowly.

### Pair distribution

Every pair within 13.5 Å adds a Gaussian of variance σ² at its distance. With ρᵢⱼ(r) the pairs of two elements per Å and per atom, each counted from both of its atoms, ρ the atoms per Å³ and w an element's weight, G(r) = Σ wᵢ·wⱼ·ρᵢⱼ(r)/(⟨w⟩²·r) − 4πr·ρ. Here ρ = 1/9.881. For X-rays w is taken as the atomic number, and for neutrons it is the natural element's scattering length in pymatgen's table. At 300 K, in 1/Å²:

| r (Å) | X-rays | neutrons |
| --- | --- | --- |
| 1.20 | −1.52 | −1.51 |
| 1.30 | −0.70 | 0.62 |
| 1.40 | 0.30 | 3.17 |
| 1.50 | −1.75 | −1.54 |
| 1.60 | −2.03 | −2.03 |
| 1.70 | −2.12 | −2.14 |
| 1.80 | 0.57 | −0.77 |
| 1.90 | 4.54 | 1.47 |
| 2.00 | 2.07 | 1.02 |
| 2.10 | 0.22 | 0.12 |
| 2.20 | −1.48 | −1.46 |
| 2.30 | −1.49 | −0.95 |
| 2.40 | −0.85 | 0.47 |
| 2.50 | −2.63 | −2.07 |
| 2.60 | −2.87 | −2.55 |
| 2.70 | −2.30 | −1.70 |
| 2.80 | −0.65 | −0.93 |
| 2.90 | 3.17 | 1.07 |
| 3.00 | 1.94 | 1.92 |
| 3.10 | 3.06 | 2.66 |
| 3.20 | 3.67 | 2.16 |
| 3.30 | 1.41 | 1.41 |
| 3.40 | 1.84 | 1.74 |
| 3.50 | −0.27 | 0.08 |
| 3.60 | −1.05 | −1.15 |
| 3.70 | −0.10 | −0.55 |
| 3.80 | −0.02 | 0.10 |
| 3.90 | −0.80 | 0.33 |
| 4.00 | −0.94 | 0.39 |
| 4.10 | −0.69 | 0.44 |
| 4.20 | 0.49 | 0.95 |
| 4.30 | 1.28 | 0.63 |
| 4.40 | 0.52 | −0.53 |
| 4.50 | −0.01 | −0.65 |
| 4.60 | 0.21 | −0.56 |
| 4.70 | −0.75 | −1.41 |
| 4.80 | −0.65 | −1.17 |
| 4.90 | −1.14 | −0.68 |
| 5.00 | −2.30 | −1.25 |
| 5.10 | −1.92 | −1.08 |
| 5.20 | 0.93 | 1.00 |
| 5.30 | 2.85 | 2.08 |
| 5.40 | 1.91 | 1.78 |
| 5.50 | 1.10 | 1.19 |
| 5.60 | −1.20 | −0.93 |
| 5.70 | −2.06 | −2.46 |
| 5.80 | −2.01 | −2.24 |
| 5.90 | −1.80 | −1.17 |
| 6.00 | −0.34 | 0.04 |
| 6.10 | 0.10 | 0.43 |
| 6.20 | −0.05 | 0.23 |
| 6.30 | −0.32 | −0.19 |
| 6.40 | −0.71 | 0.12 |
| 6.50 | −1.17 | 0.43 |
| 6.60 | −0.26 | 0.56 |
| 6.70 | 1.15 | 1.37 |
| 6.80 | 1.11 | 1.81 |
| 6.90 | 1.38 | 1.66 |
| 7.00 | 2.64 | 1.69 |
| 7.10 | 2.39 | 1.41 |
| 7.20 | 0.68 | 0.79 |
| 7.30 | −0.79 | −0.22 |
| 7.40 | −1.48 | −1.15 |
| 7.50 | −1.60 | −1.76 |
| 7.60 | −0.37 | −1.43 |
| 7.70 | −1.42 | −1.77 |
| 7.80 | −3.20 | −2.04 |
| 7.90 | −2.00 | −1.21 |
| 8.00 | −0.20 | −0.34 |

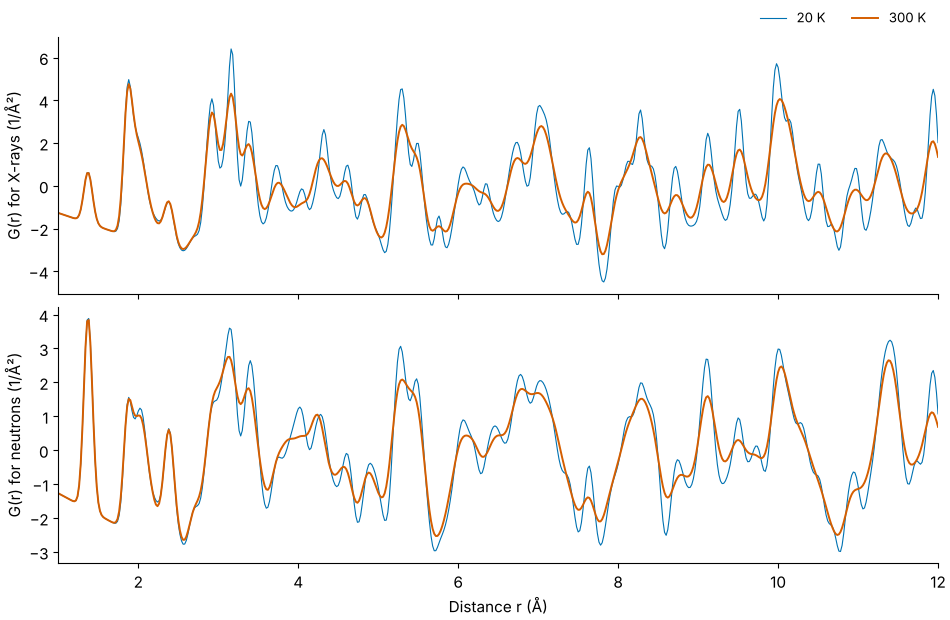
The reduced pair distribution function of F1 at 20 and 300 K, weighted for X-rays and for neutrons. The peaks' widths come from harmonic vibration alone, with no instrument's blur.

### Kinetic energies and isotopes

An atom's kinetic energy K is half of its share of every mode's energy, and its mean force constant is its mass times its mean square angular frequency. K exceeds the classical 3kT/2 by an amount that, when hot, goes as the force constant over the mass, so among one element's sites the stiffest draws the heavy isotopes most. Modes too soft to count elsewhere are given their classical energy here. For a nominal isotope one unit heavier than the element's mean mass m, whether or not it has one, ln β = (K/kT − 3/2)/(m + 1), to first order in the mass. For the first site below at 300 K that is (90.497/25.852 − 1.5)/(10.81 + 1) = 169.40×10⁻³. Between two phases at equilibrium the difference of their 1000 ln β is the vibrational part of the fractionation, per thousand. In the heaviest elements the nucleus's size matters more.

| Element | Atoms | Nearest neighbour (Å) | K at 20 K (meV) | K at 300 K | K at 600 K | Force constant (N/m) | 1000 ln β at 300 K | At 600 K |
| --- | --- | --- | --- | --- | --- | --- | --- | --- |
| B | 2 | 1.334 | 85.110 | 90.497 | 110.640 | 644 | 169.40 | 54.18 |
| B | 2 | 1.355 | 85.882 | 91.282 | 111.251 | 657 | 171.97 | 55.18 |
| O | 2 | 1.413 | 50.129 | 61.071 | 90.399 | 347 | 50.73 | 14.61 |
| O | 2 | 1.856 | 48.795 | 58.536 | 88.393 | 285 | 44.96 | 12.33 |
| O | 2 | 1.355 | 47.247 | 59.868 | 90.055 | 345 | 47.99 | 14.22 |
| O | 2 | 1.334 | 48.198 | 60.719 | 90.736 | 368 | 49.93 | 15.00 |
| O | 2 | 1.395 | 52.268 | 64.078 | 92.497 | 409 | 57.57 | 17.00 |
| O | 2 | 1.371 | 52.503 | 65.684 | 94.085 | 464 | 61.23 | 18.81 |
| Mg | 1 | 2.026 | 33.352 | 48.823 | 82.865 | 209 | 15.35 | 4.06 |
| Mg | 2 | 2.036 | 28.306 | 46.130 | 81.406 | 151 | 11.24 | 2.94 |
| Ga | 2 | 1.856 | 24.599 | 45.196 | 80.963 | 386 | 3.51 | 0.93 |

## Limits

The motion is harmonic, so the peaks are symmetric. These values have no error bar of their own. No separate long-range electric term is added to the phonons, so the splitting of longitudinal from transverse optical modes is missing at Γ and rough near it. Neutrons are strongly absorbed by natural B, and that absorption is left out.
